# The search for the structures of TlPd2Cl5

The nominal charges in TlPd2Cl5 are Tl +1, Pd +2 and Cl -1. A search relaxed 34373 starts, in cells of up to 64 atoms, and found 2985 distinct states, numbered from the lowest. These energies come from a learned interatomic potential, not from DFT, and are for static structures at zero pressure. They are in meV per atom above the lowest state. A structure is given by its space group, its conventional cell in Å and degrees, and one atom of each site, with its Wyckoff position and fractional coordinates. Wave vectors and meshes refer to the primitive cell that was calculated, which isn't always the one printed. An atom's neighbours are those within 1.2 times the distance of its nearest, with each distance scaled by the two atoms' covalent radii, and any within the sum of those radii.

## The course of the search

Of the states, 15 lie within 5 meV/atom of the lowest, 53 within 10, 296 within 25, 1501 within 50 and 2788 within 100. After the first search, 3 more lineages each began from starts of their own, and then all were merged. Before the merger the first search ended at +1.0 meV/atom, and the others at 0.0, +1.0 and +1.0. No start reached the lowest state directly: it came from changing or reordering another. Within 50 meV/atom of it, starts reached 1501 states, 1178 of them only once and 120 twice. By the Chao1 estimate about 5729 more in that range were missed.

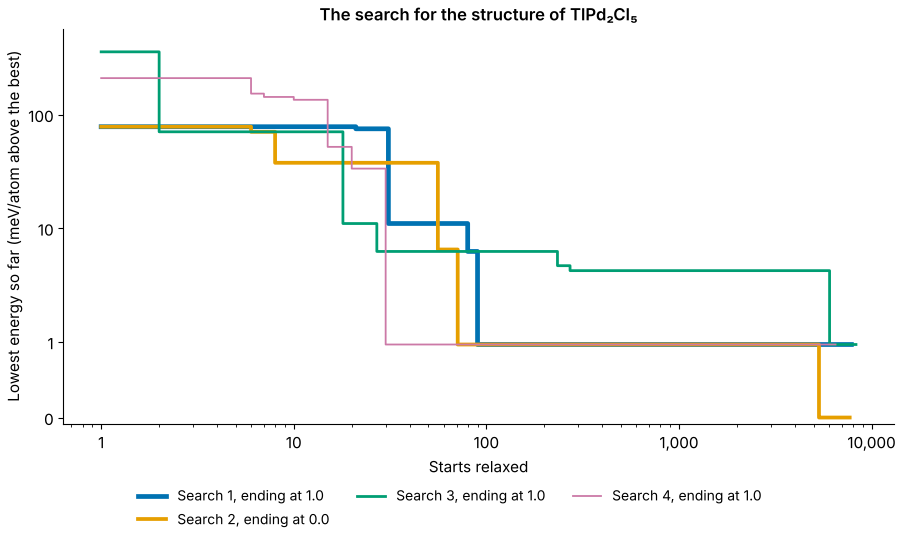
The lowest energy against the number of starts in 4 independent searches, which ended at 1.0, 0.0, 1.0 and 1.0 meV/atom above the lowest state. They were then merged, and 3,960 more starts, not shown, found nothing lower. The energy axis is linear up to 1 meV/atom and logarithmic above.

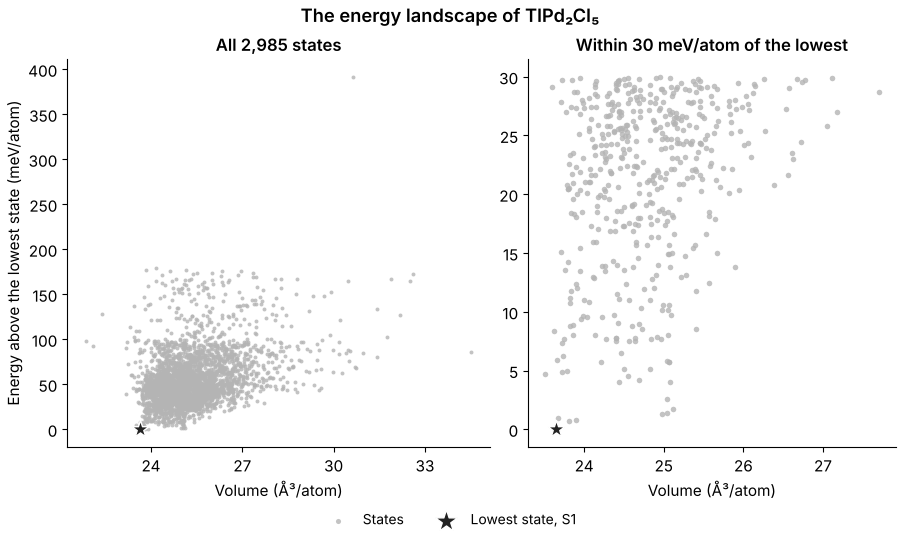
The energy and volume of the 2,985 states that the search relaxed fully, of which 485 lie within 30 meV/atom of the lowest. The lowest, S1, has space group P-1 and 23.65 Å³/atom. Only the lower starts were followed to the end, so high states are under-counted.

## The low-lying structures

S1, with 16 atoms in the cell that was calculated:
P-1; a 6.439, b 6.778, c 9.261, α 108.2, β 94.9, γ 96.4
Tl 2i 0.792 0.375 0.126
Pd 2i 0.441 0.146 0.673
Pd 2i 0.099 0.080 0.310
Cl 2i 0.896 0.841 0.102
Cl 2i 0.809 0.151 0.436
Cl 2i 0.393 0.028 0.184
Cl 2i 0.701 0.675 0.477
Cl 2i 0.334 0.552 0.196
Tl has 10 Cl at 3.17–3.70 Å; Pd has 4 Cl at 2.28–2.33 Å.
Volume 23.65 Å³/atom. Energy 0.0 meV/atom.
By those neighbours, the Tl polyhedra share corners, edges and faces with one another and form sheets; the Pd polyhedra share corners with one another and form chains. All the bonds between cations and anions together form a three-dimensional network.

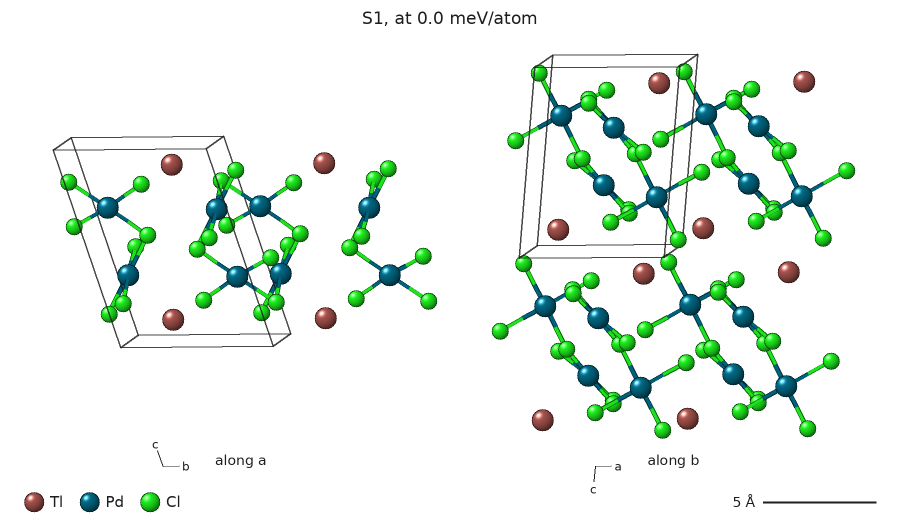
S1, at 0.0 meV/atom, seen along a (left) and along b (right), with its conventional cell outlined. The bonds of Tl are left out.

S2, with 16 atoms in the cell that was calculated:
P-1; a 6.424, b 6.670, c 9.567, α 71.0, β 80.1, γ 83.1
Tl 2i 0.796 0.748 0.887
Pd 2i 0.443 0.536 0.326
Pd 2i 0.105 0.227 0.672
Cl 2i 0.896 0.244 0.887
Cl 2i 0.816 0.286 0.548
Cl 2i 0.399 0.150 0.795
Cl 2i 0.689 0.791 0.547
Cl 2i 0.324 0.630 0.817
Tl has 9 Cl at 3.16–3.47 Å; Pd has 4 Cl at 2.28–2.32 Å.
Volume 23.80 Å³/atom. Energy +0.7 meV/atom.
By those neighbours, the Tl polyhedra share corners, edges and faces with one another and form sheets; the Pd polyhedra share corners with one another and form chains. All the bonds between cations and anions together form a three-dimensional network.

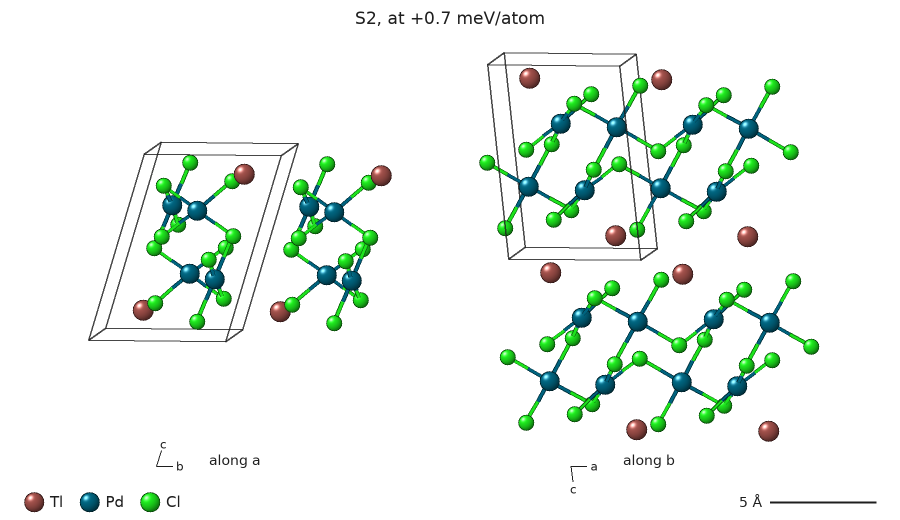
S2, at +0.7 meV/atom, seen along a (left) and along b (right), with its conventional cell outlined. The bonds of Tl are left out.

S3, with 16 atoms in the cell that was calculated:
P-1; a 6.409, b 6.610, c 9.560, α 74.3, β 80.0, γ 82.3
Tl 2i 0.794 0.243 0.895
Pd 2i 0.442 0.038 0.327
Pd 2i 0.111 0.725 0.662
Cl 2i 0.901 0.734 0.878
Cl 2i 0.822 0.786 0.539
Cl 2i 0.407 0.649 0.782
Cl 2i 0.680 0.287 0.560
Cl 2i 0.319 0.127 0.824
Tl has 9 Cl at 3.16–3.48 Å; Pd has 4 Cl at 2.28–2.32 Å.
Volume 23.89 Å³/atom. Energy +0.8 meV/atom.
By those neighbours, the Tl polyhedra share corners, edges and faces with one another and form sheets; the Pd polyhedra share corners with one another and form chains. All the bonds between cations and anions together form a three-dimensional network.

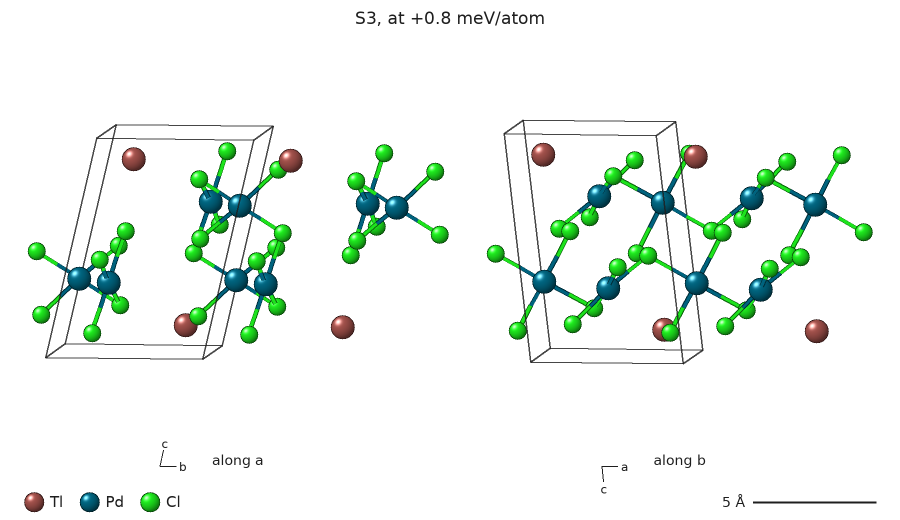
S3, at +0.8 meV/atom, seen along a (left) and along b (right), with its conventional cell outlined. The bonds of Tl are left out.

S4, with 16 atoms in the cell that was calculated:
P-1; a 6.505, b 6.561, c 9.692, α 94.7, β 103.2, γ 107.6
Tl 2i 0.408 0.175 0.134
Pd 1c 0.000 0.500 0.000
Pd 2i 0.371 0.736 0.367
Pd 1b 0.000 0.000 0.500
Cl 2i 0.308 0.253 0.464
Cl 2i 0.469 0.299 0.815
Cl 2i 0.949 0.270 0.793
Cl 2i 0.799 0.233 0.449
Cl 2i 0.077 0.793 0.882
Tl has 9 Cl at 3.19–3.48 Å; Pd has 4 Cl at 2.28–2.32 Å.
Volume 23.67 Å³/atom. Energy +1.0 meV/atom.
By those neighbours, the Tl polyhedra share corners, edges and faces with one another and form sheets; the Pd polyhedra share corners with one another and form sheets. All the bonds between cations and anions together form a three-dimensional network.

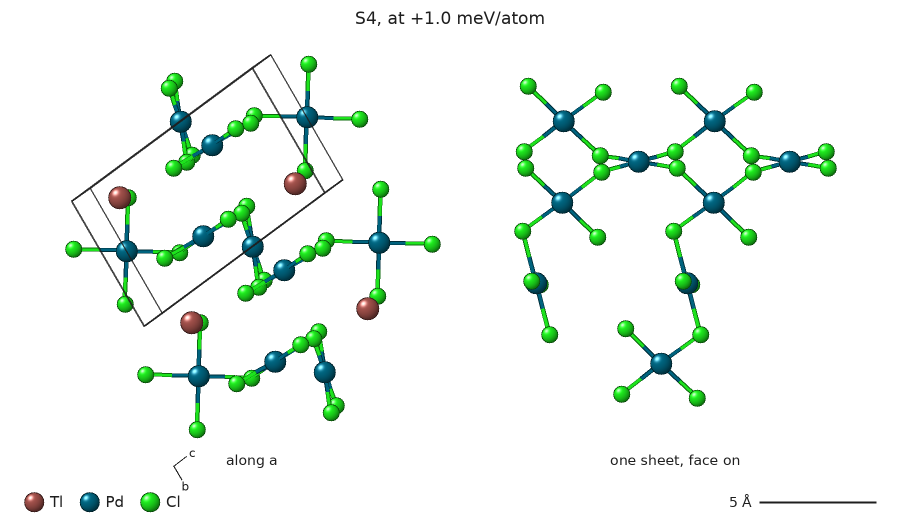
S4, at +1.0 meV/atom, seen along a (left) and as one sheet, face on (right), with its conventional cell outlined. The bonds of Tl are left out.

S5, with 16 atoms in the cell that was calculated:
P1; a 5.032, b 8.916, c 10.105, α 67.7, β 90.0, γ 73.7
Tl 0.921 0.111 0.420
Tl 0.419 0.111 0.920
Pd 0.260 0.516 0.058
Pd 0.676 0.516 0.558
Pd 0.581 0.706 0.783
Pd 0.165 0.706 0.283
Cl 0.332 0.239 0.204
Cl 0.881 0.240 0.704
Cl 0.959 0.982 0.137
Cl 0.891 0.610 0.171
Cl 0.509 0.983 0.637
Cl 0.950 0.612 0.670
Cl 0.634 0.430 0.945
Cl 0.453 0.792 0.395
Cl 0.388 0.430 0.445
Cl 0.206 0.792 0.896
Tl has 8 Cl at 3.13–3.46 Å; Pd has 4 Cl at 2.26–2.32 Å.
Volume 24.97 Å³/atom. Energy +1.3 meV/atom.
By those neighbours, the Tl polyhedra share edges with one another and form sheets; the Pd polyhedra share corners and edges with one another and form chains. All the bonds between cations and anions together form a three-dimensional network.

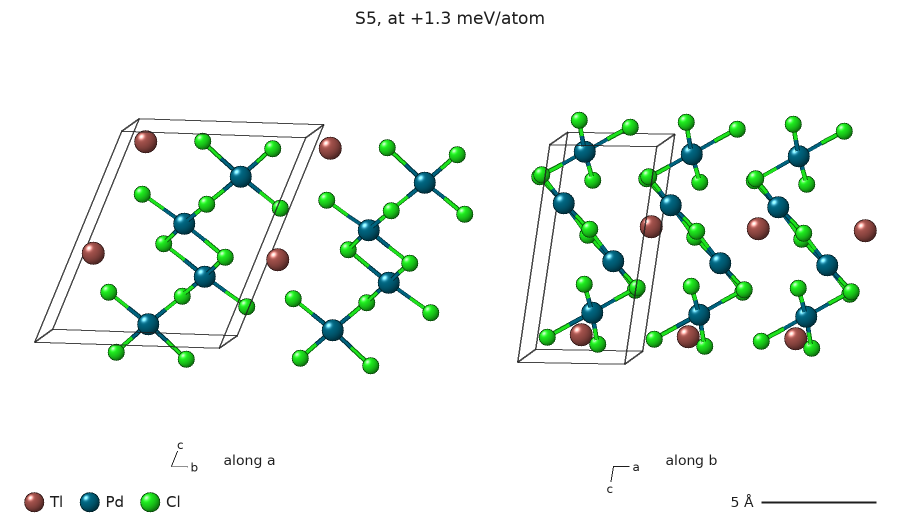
S5, at +1.3 meV/atom, seen along a (left) and along b (right), with its conventional cell outlined. The bonds of Tl are left out.

S6, with 16 atoms in the cell that was calculated:
P-1; a 5.062, b 8.051, c 10.006, α 79.3, β 90.0, γ 90.0
Tl 2i 0.280 0.000 0.750
Pd 2i 0.710 0.405 0.910
Pd 2i 0.289 0.406 0.410
Cl 2i 0.782 0.130 0.900
Cl 2i 0.217 0.130 0.400
Cl 2i 0.031 0.500 0.750
Cl 2i 0.378 0.320 0.064
Cl 2i 0.378 0.680 0.437
Tl has 8 Cl at 3.20–3.48 Å; Pd has 4 Cl at 2.27–2.32 Å.
Volume 25.04 Å³/atom. Energy +1.4 meV/atom.
By those neighbours, the Tl polyhedra share edges with one another and form sheets; the Pd polyhedra share corners and edges with one another and form chains. All the bonds between cations and anions together form a three-dimensional network.

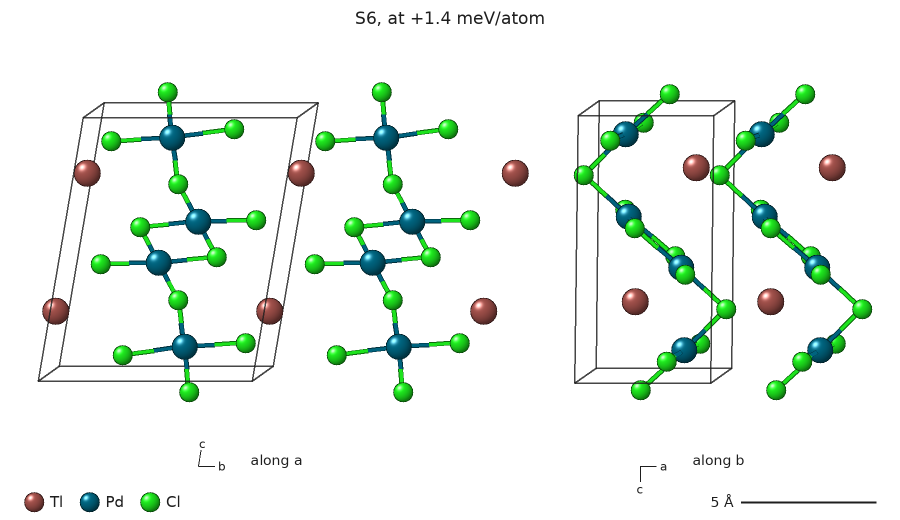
S6, at +1.4 meV/atom, seen along a (left) and along b (right), with its conventional cell outlined. The bonds of Tl are left out.

S7, with 32 atoms in the cell that was calculated:
P21; a 4.891, b 22.546, c 7.629, α 90.0, β 107.2, γ 90.0
Tl 2a 0.900 0.178 0.982
Tl 2a 0.898 0.308 0.484
Pd 2a 0.654 0.360 0.970
Pd 2a 0.501 0.993 0.249
Pd 2a 0.501 0.993 0.749
Pd 2a 0.656 0.126 0.468
Cl 2a 0.831 0.430 0.194
Cl 2a 0.250 0.417 0.833
Cl 2a 0.252 0.069 0.332
Cl 2a 0.834 0.056 0.692
Cl 2a 0.523 0.436 0.506
Cl 2a 0.526 0.050 0.004
Cl 2a 0.517 0.198 0.251
Cl 2a 0.060 0.179 0.605
Cl 2a 0.059 0.307 0.107
Cl 2a 0.516 0.287 0.753
Tl has 8 Cl at 3.08–3.66 Å; Pd has 4 Cl at 2.28–2.33 Å.
Volume 25.11 Å³/atom. Energy +1.7 meV/atom.
By those neighbours, the Tl polyhedra share corners and edges with one another and form sheets; the Pd polyhedra share corners with one another and form chains. All the bonds between cations and anions together form a three-dimensional network.

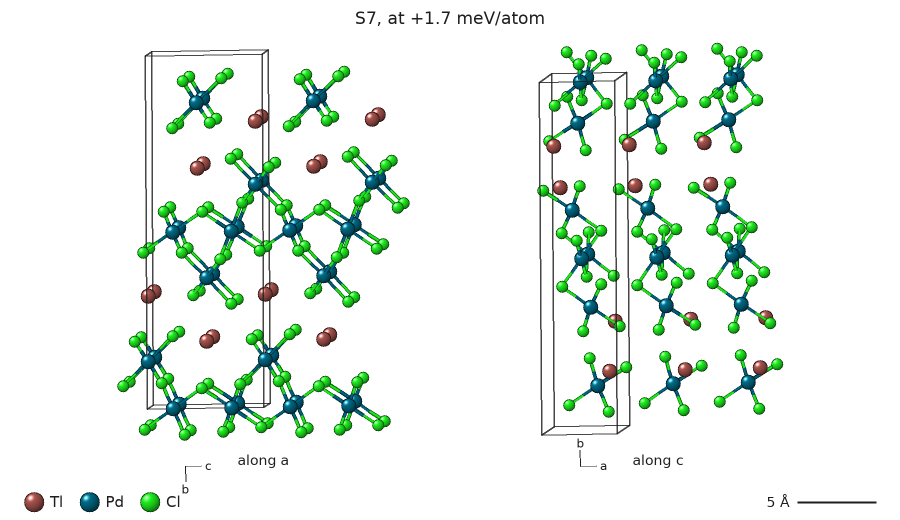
S7, at +1.7 meV/atom, seen along a (left) and along c (right), with its conventional cell outlined. The bonds of Tl are left out.

S8, with 16 atoms in the cell that was calculated:
Pc; a 4.893, b 11.319, c 7.589, α 90.0, β 107.6, γ 90.0
Tl 2a 0.664 0.372 0.030
Pd 2a 0.437 0.736 0.020
Pd 2a 0.308 0.003 0.306
Cl 2a 0.629 0.874 0.247
Cl 2a 0.035 0.853 0.886
Cl 2a 0.304 0.885 0.553
Cl 2a 0.284 0.407 0.302
Cl 2a 0.838 0.372 0.655
Tl has 7 Cl at 3.09–3.49 Å; Pd has 4 Cl at 2.28–2.33 Å.
Volume 25.04 Å³/atom. Energy +2.6 meV/atom.
By those neighbours, the Tl polyhedra share corners and edges with one another and form sheets; the Pd polyhedra share corners with one another and form chains. All the bonds between cations and anions together form a three-dimensional network.

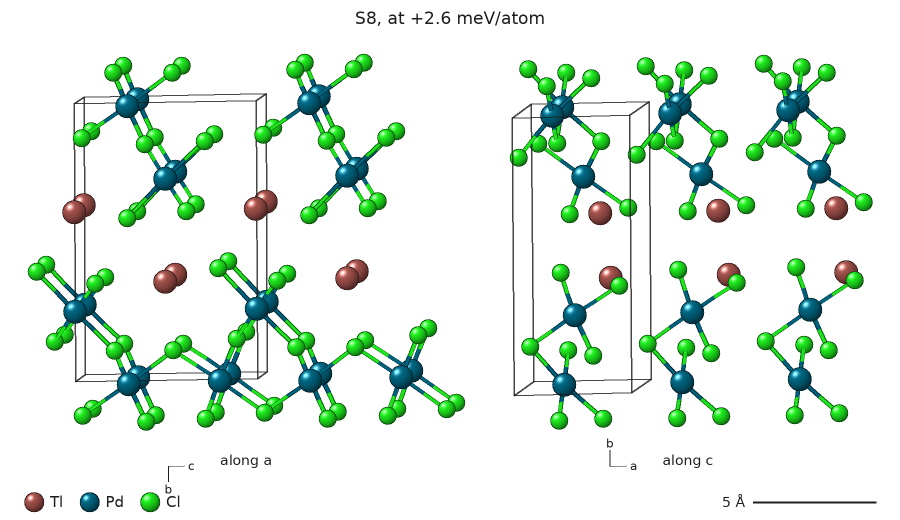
S8, at +2.6 meV/atom, seen along a (left) and along c (right), with its conventional cell outlined. The bonds of Tl are left out.

S9, with 32 atoms in the cell that was calculated:
P1; a 4.801, b 7.641, c 23.005, α 86.4, β 85.4, γ 72.7
Tl 0.843 0.761 0.181
Tl 0.803 0.246 0.308
Tl 0.328 0.778 0.684
Tl 0.123 0.269 0.803
Pd 0.012 0.732 0.361
Pd 0.275 0.062 0.997
Pd 0.278 0.562 0.997
Pd 0.088 0.261 0.127
Pd 0.250 0.779 0.864
Pd 0.112 0.997 0.493
Pd 0.108 0.498 0.491
Pd 0.175 0.274 0.624
Cl 0.803 0.948 0.430
Cl 0.400 0.588 0.418
Cl 0.515 0.131 0.071
Cl 0.924 0.494 0.059
Cl 0.121 0.255 0.436
Cl 0.235 0.809 0.053
Cl 0.213 0.035 0.198
Cl 0.665 0.391 0.181
Cl 0.624 0.875 0.308
Cl 0.184 0.524 0.290
Cl 0.000 0.008 0.926
Cl 0.600 0.650 0.930
Cl 0.410 0.049 0.560
Cl 0.809 0.407 0.562
Cl 0.320 0.314 0.941
Cl 0.103 0.736 0.548
Cl 0.532 0.142 0.687
Cl 0.967 0.499 0.688
Cl 0.906 0.907 0.798
Cl 0.476 0.552 0.802
Tl has 7 Cl at 3.10–3.51 Å; Pd has 4 Cl at 2.27–2.32 Å.
Volume 25.08 Å³/atom. Energy +4.0 meV/atom.
By those neighbours, the Tl polyhedra share corners and edges with one another and form sheets; the Pd polyhedra share corners with one another and form chains. All the bonds between cations and anions together form a three-dimensional network.

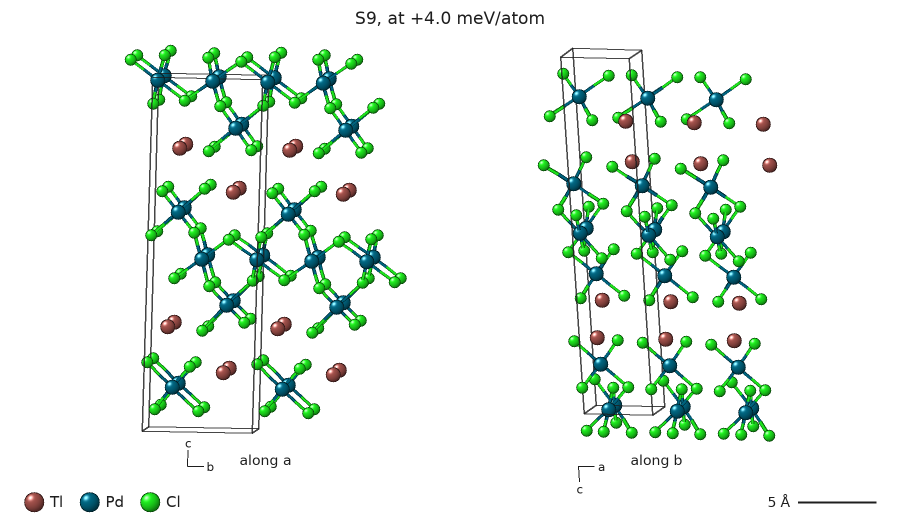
S9, at +4.0 meV/atom, seen along a (left) and along b (right), with its conventional cell outlined. The bonds of Tl are left out.

S10, with 16 atoms in the cell that was calculated:
P-1; a 7.653, b 7.690, c 8.111, α 98.2, β 104.2, γ 117.7
Tl 2i 0.253 0.583 0.350
Pd 1a 0.000 0.000 0.000
Pd 1d 0.500 0.000 0.000
Pd 2i 0.738 0.773 0.299
Cl 2i 0.652 0.025 0.292
Cl 2i 0.289 0.285 0.997
Cl 2i 0.256 0.185 0.415
Cl 2i 0.169 0.817 0.017
Cl 2i 0.185 0.477 0.684
Tl has 9 Cl at 3.03–3.55 Å; Pd has 4 Cl at 2.27–2.32 Å.
Volume 24.44 Å³/atom. Energy +4.1 meV/atom.
By those neighbours, the Tl polyhedra share edges with one another and form a three-dimensional network; the Pd polyhedra share corners with one another and form chains. All the bonds between cations and anions together form a three-dimensional network.

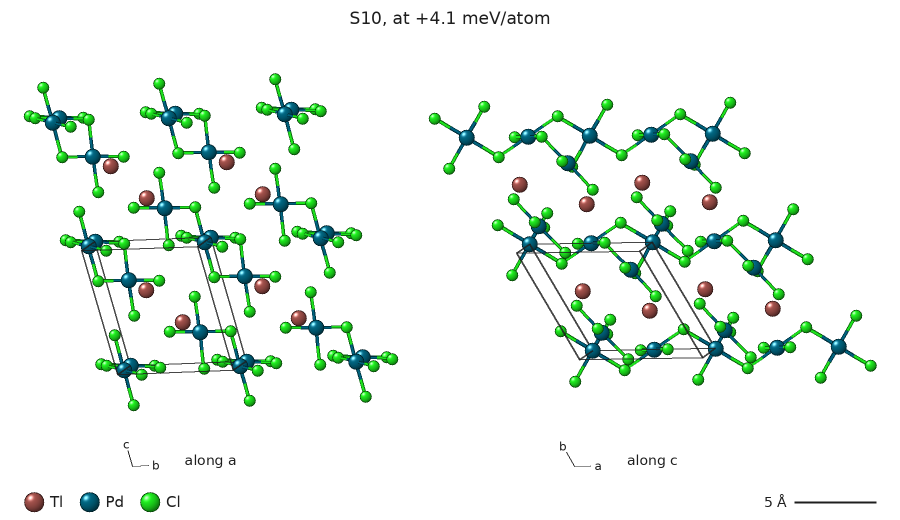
S10, at +4.1 meV/atom, seen along a (left) and along c (right), with its conventional cell outlined. The bonds of Tl are left out.

S11, with 16 atoms in the cell that was calculated:
P-1; a 6.469, b 6.711, c 10.215, α 72.3, β 72.4, γ 74.3
Tl 2i 0.109 0.087 0.651
Pd 2i 0.573 0.668 0.809
Pd 1d 0.500 0.000 0.000
Pd 1h 0.500 0.500 0.500
Cl 2i 0.658 0.436 0.277
Cl 2i 0.205 0.244 0.086
Cl 2i 0.129 0.427 0.359
Cl 2i 0.614 0.145 0.600
Cl 2i 0.725 0.193 0.025
Tl has 8 Cl at 3.15–3.59 Å; Pd has 4 Cl at 2.25–2.34 Å.
Volume 24.68 Å³/atom. Energy +4.2 meV/atom.
By those neighbours, the Tl polyhedra share corners and edges with one another and form sheets; the Pd polyhedra share corners and edges with one another and form chains. All the bonds between cations and anions together form a three-dimensional network.

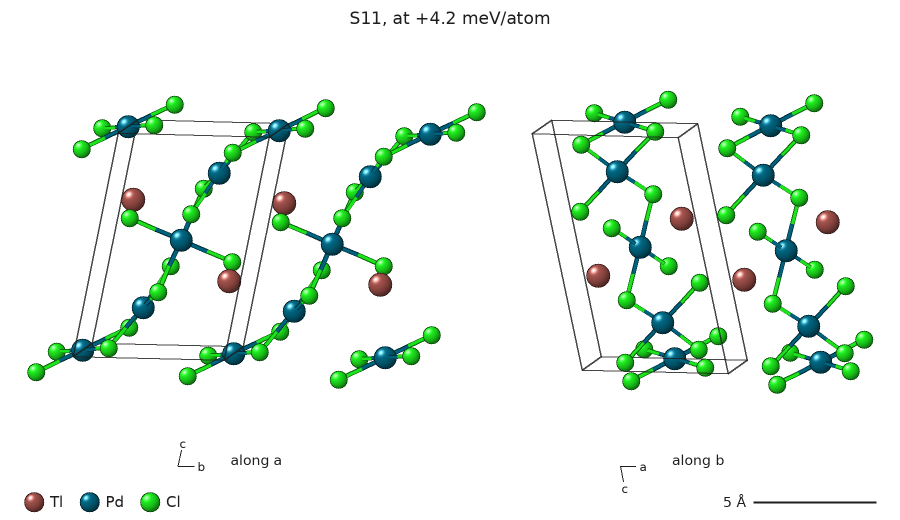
S11, at +4.2 meV/atom, seen along a (left) and along b (right), with its conventional cell outlined. The bonds of Tl are left out.

S12, with 16 atoms in the cell that was calculated:
P21/m; a 4.768, b 10.303, c 8.056, α 90.0, β 96.9, γ 90.0
Tl 2e 0.750 0.750 0.044
Pd 4f 0.707 0.414 0.386
Cl 4f 0.220 0.921 0.886
Cl 4f 0.381 0.580 0.337
Cl 2e 0.029 0.250 0.441
Tl has 8 Cl at 3.21–3.57 Å; Pd has 4 Cl at 2.26–2.32 Å.
Volume 24.55 Å³/atom. Energy +4.5 meV/atom.
By those neighbours, the Tl polyhedra share edges with one another and form sheets; the Pd polyhedra share corners and edges with one another and form chains. All the bonds between cations and anions together form a three-dimensional network.

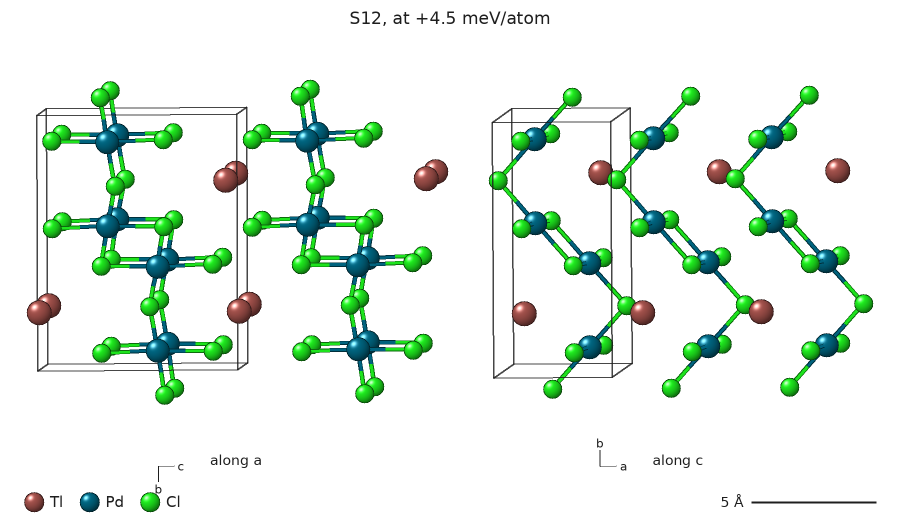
S12, at +4.5 meV/atom, seen along a (left) and along c (right), with its conventional cell outlined. The bonds of Tl are left out.

S13, with 16 atoms in the cell that was calculated:
P-1; a 6.515, b 6.673, c 9.279, α 100.8, β 95.1, γ 106.2
Tl 2i 0.919 0.705 0.322
Pd 1h 0.500 0.500 0.500
Pd 2i 0.917 0.779 0.826
Pd 1d 0.500 0.000 0.000
Cl 2i 0.179 0.736 0.994
Cl 2i 0.333 0.173 0.342
Cl 2i 0.144 0.796 0.652
Cl 2i 0.415 0.683 0.329
Cl 2i 0.680 0.748 0.999
Tl has 10 Cl at 3.15–3.72 Å; Pd has 4 Cl at 2.27–2.32 Å.
Volume 23.50 Å³/atom. Energy +4.7 meV/atom.
By those neighbours, the Tl polyhedra share corners, edges and faces with one another and form a three-dimensional network; the Pd polyhedra share corners with one another and form sheets. All the bonds between cations and anions together form a three-dimensional network.

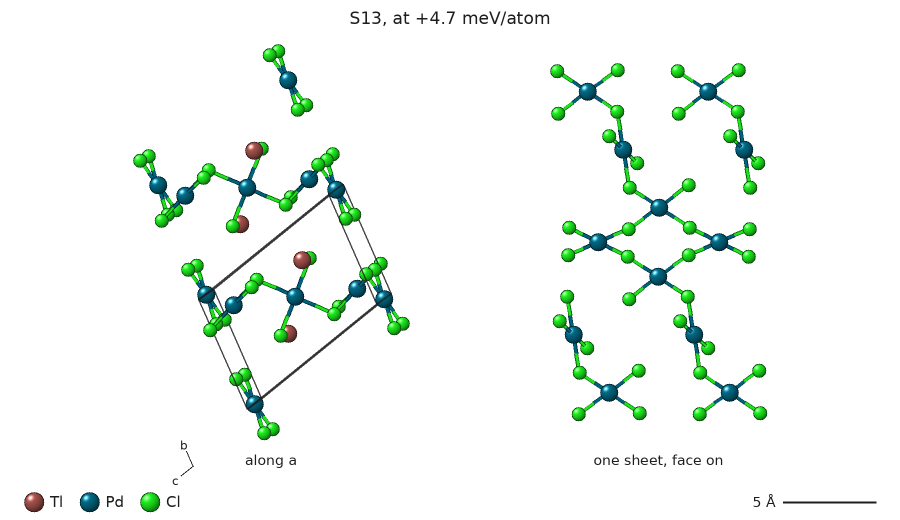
S13, at +4.7 meV/atom, seen along a (left) and as one sheet, face on (right), with its conventional cell outlined. The bonds of Tl are left out.

S14, with 32 atoms in the cell that was calculated:
P1; a 6.506, b 6.530, c 18.951, α 98.5, β 94.7, γ 106.0
Tl 0.884 0.657 0.309
Tl 0.162 0.279 0.182
Tl 0.660 0.678 0.815
Tl 0.913 0.323 0.679
Pd 0.532 0.970 0.247
Pd 0.159 0.502 0.996
Pd 0.811 0.224 0.429
Pd 0.747 0.749 0.067
Pd 0.285 0.999 0.745
Pd 0.401 0.488 0.496
Pd 0.569 0.240 0.929
Pd 0.994 0.753 0.563
Cl 0.850 0.254 0.015
Cl 0.019 0.184 0.340
Cl 0.710 0.739 0.478
Cl 0.505 0.711 0.148
Cl 0.014 0.768 0.155
Cl 0.205 0.721 0.471
Cl 0.532 0.216 0.347
Cl 0.347 0.261 0.018
Cl 0.657 0.245 0.185
Cl 0.396 0.690 0.307
Cl 0.092 0.238 0.515
Cl 0.777 0.211 0.839
Cl 0.474 0.748 0.979
Cl 0.793 0.792 0.654
Cl 0.278 0.760 0.643
Cl 0.974 0.750 0.979
Cl 0.290 0.239 0.848
Cl 0.596 0.254 0.520
Cl 0.397 0.286 0.686
Cl 0.175 0.715 0.806
Tl has 9 Cl at 3.16–3.67 Å; Pd has 4 Cl at 2.28–2.33 Å.
Volume 23.72 Å³/atom. Energy +4.8 meV/atom.
By those neighbours, the Tl polyhedra share corners, edges and faces with one another and form sheets; the Pd polyhedra share corners with one another and form sheets. All the bonds between cations and anions together form a three-dimensional network.

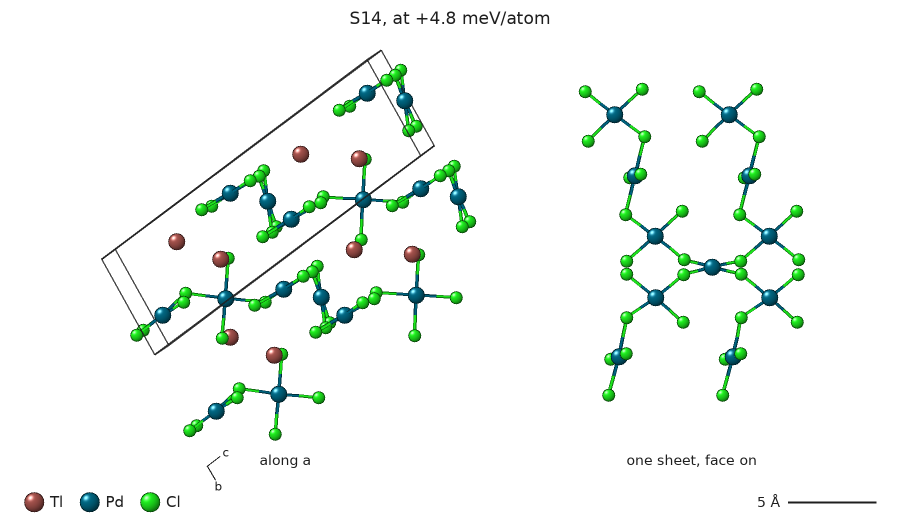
S14, at +4.8 meV/atom, seen along a (left) and as one sheet, face on (right), with its conventional cell outlined. The bonds of Tl are left out.

S15, with 64 atoms in the cell that was calculated:
P1; a 6.493, b 9.684, c 25.196, α 79.2, β 84.7, γ 78.4
Tl 0.956 0.366 0.043
Tl 0.850 0.628 0.203
Tl 0.245 0.380 0.296
Tl 0.069 0.633 0.457
Tl 0.756 0.363 0.544
Tl 0.679 0.635 0.706
Tl 0.357 0.365 0.793
Tl 0.274 0.635 0.954
Pd 0.432 0.502 0.123
Pd 0.284 0.135 0.184
Pd 0.129 0.869 0.066
Pd 0.614 0.002 0.001
Pd 0.627 0.503 0.376
Pd 0.901 0.132 0.433
Pd 0.329 0.873 0.317
Pd 0.801 0.008 0.250
Pd 0.218 0.499 0.625
Pd 0.495 0.134 0.684
Pd 0.942 0.864 0.566
Pd 0.421 0.998 0.500
Pd 0.816 0.500 0.874
Pd 0.092 0.135 0.934
Pd 0.541 0.866 0.816
Pd 0.018 0.000 0.750
Cl 0.580 0.954 0.193
Cl 0.439 0.711 0.063
Cl 0.002 0.318 0.172
Cl 0.499 0.293 0.184
Cl 0.381 0.623 0.194
Cl 0.950 0.685 0.075
Cl 0.075 0.965 0.188
Cl 0.319 0.052 0.058
Cl 0.820 0.037 0.065
Cl 0.462 0.381 0.051
Cl 0.212 0.965 0.436
Cl 0.644 0.717 0.321
Cl 0.079 0.316 0.424
Cl 0.589 0.290 0.431
Cl 0.559 0.615 0.450
Cl 0.147 0.691 0.328
Cl 0.714 0.947 0.442
Cl 0.520 0.055 0.312
Cl 0.023 0.046 0.310
Cl 0.715 0.389 0.302
Cl 0.809 0.969 0.686
Cl 0.255 0.708 0.567
Cl 0.671 0.320 0.674
Cl 0.181 0.290 0.683
Cl 0.175 0.616 0.698
Cl 0.764 0.680 0.576
Cl 0.311 0.948 0.693
Cl 0.127 0.050 0.557
Cl 0.629 0.031 0.564
Cl 0.260 0.381 0.553
Cl 0.406 0.970 0.937
Cl 0.854 0.710 0.817
Cl 0.269 0.320 0.924
Cl 0.778 0.291 0.932
Cl 0.770 0.618 0.947
Cl 0.364 0.681 0.825
Cl 0.907 0.950 0.944
Cl 0.725 0.052 0.808
Cl 0.226 0.031 0.814
Cl 0.862 0.383 0.801
Tl has 7 or 9 Cl at 3.08–3.59 Å; Pd has 4 Cl at 2.27–2.33 Å.
Volume 23.78 Å³/atom. Energy +5.0 meV/atom.
By those neighbours, the Tl polyhedra share corners, edges and faces with one another and form sheets; the Pd polyhedra share corners with one another and form sheets. All the bonds between cations and anions together form a three-dimensional network.

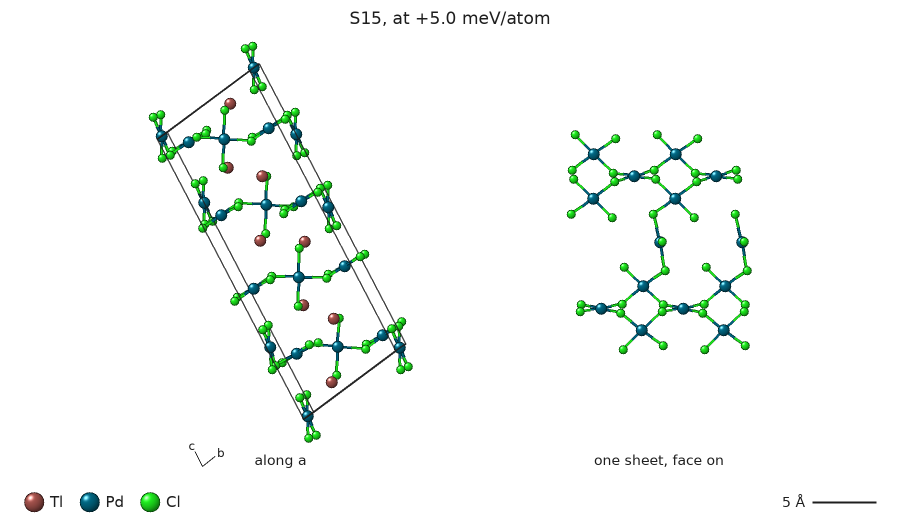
S15, at +5.0 meV/atom, seen along a (left) and as one sheet, face on (right), with its conventional cell outlined. The bonds of Tl are left out.

S16, with 16 atoms in the cell that was calculated:
P-1; a 5.463, b 7.321, c 10.272, α 102.0, β 91.3, γ 102.1
Tl 2i 0.234 0.242 0.001
Pd 2i 0.482 0.415 0.670
Pd 2i 0.521 0.087 0.332
Cl 2i 0.251 0.553 0.831
Cl 2i 0.325 0.892 0.138
Cl 2i 0.743 0.708 0.674
Cl 2i 0.781 0.879 0.339
Cl 2i 0.259 0.717 0.478
Tl has 8 Cl at 3.06–3.61 Å; Pd has 4 Cl at 2.29–2.31 Å.
Volume 24.50 Å³/atom. Energy +5.1 meV/atom.
By those neighbours, the Tl polyhedra share edges with one another and form sheets; the Pd polyhedra share corners with one another and form chains. All the bonds between cations and anions together form a three-dimensional network.

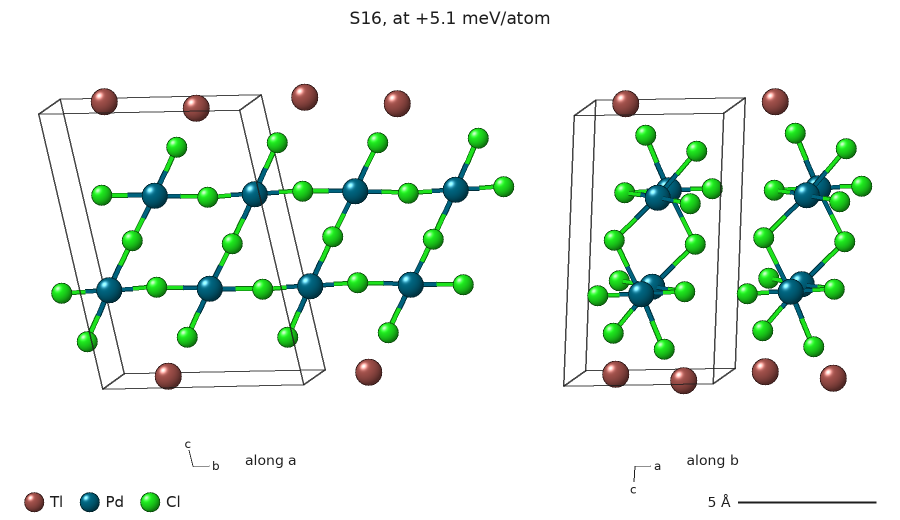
S16, at +5.1 meV/atom, seen along a (left) and along b (right), with its conventional cell outlined. The bonds of Tl are left out.

S17, with 16 atoms in the cell that was calculated:
P21; a 5.383, b 8.415, c 8.846, α 90.0, β 97.5, γ 90.0
Tl 2a 0.252 0.337 0.885
Pd 2a 0.872 0.720 0.678
Pd 2a 0.342 0.980 0.662
Cl 2a 0.999 0.889 0.497
Cl 2a 0.233 0.057 0.135
Cl 2a 0.667 0.069 0.832
Cl 2a 0.526 0.644 0.517
Cl 2a 0.781 0.305 0.162
Tl has 8 Cl at 3.16–3.76 Å (uncounted ones from 3.85); Pd has 4 Cl at 2.27–2.33 Å.
Volume 24.83 Å³/atom. Energy +5.2 meV/atom.
By those neighbours, the Tl polyhedra share corners and edges with one another and form sheets; the Pd polyhedra share corners and edges with one another and form chains. All the bonds between cations and anions together form a three-dimensional network.

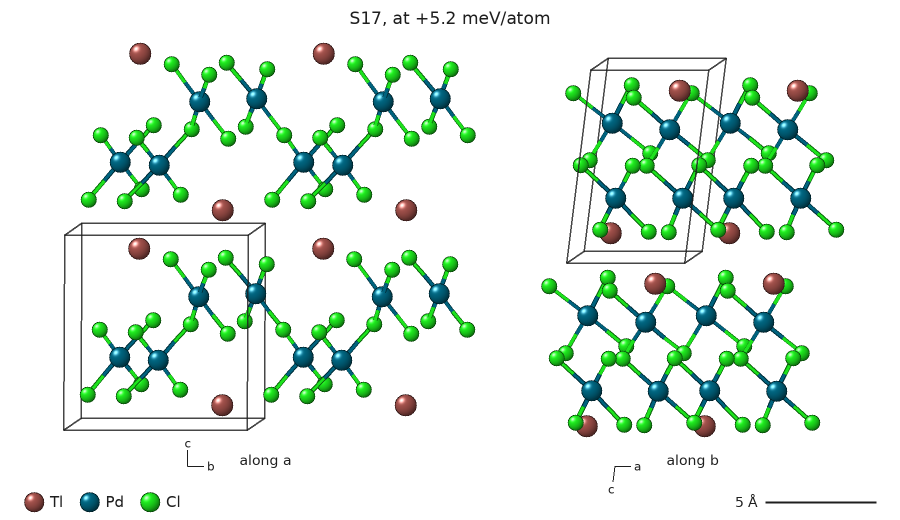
S17, at +5.2 meV/atom, seen along a (left) and along b (right), with its conventional cell outlined. The bonds of Tl are left out.

S18, with 16 atoms in the cell that was calculated:
P-1; a 4.295, b 7.909, c 12.000, α 106.7, β 93.6, γ 94.8
Tl 2i 0.474 0.450 0.834
Pd 1a 0.000 0.000 0.000
Pd 1f 0.500 0.000 0.500
Pd 2i 0.922 0.836 0.682
Cl 2i 0.565 0.726 0.522
Cl 2i 0.289 0.948 0.841
Cl 2i 0.029 0.714 0.006
Cl 2i 0.031 0.447 0.316
Cl 2i 0.151 0.884 0.335
Tl has 8 Cl at 3.05–3.65 Å; Pd has 4 Cl at 2.26–2.33 Å.
Volume 24.22 Å³/atom. Energy +5.7 meV/atom.
By those neighbours, the Tl polyhedra share edges and faces with one another and form chains; the Pd polyhedra share corners and edges with one another and form chains. All the bonds between cations and anions together form a three-dimensional network.

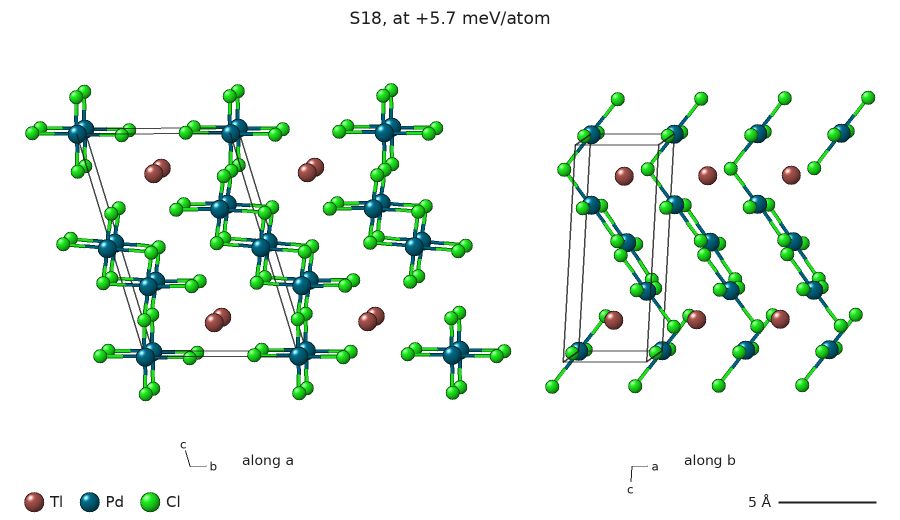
S18, at +5.7 meV/atom, seen along a (left) and along b (right), with its conventional cell outlined. The bonds of Tl are left out.

S19, with 48 atoms in the cell that was calculated:
P1; a 4.718, b 13.242, c 19.470, α 97.2, β 94.0, γ 91.9
Tl 0.830 0.673 0.284
Tl 0.526 0.003 0.380
Tl 0.282 0.346 0.954
Tl 0.906 0.679 0.053
Tl 0.447 0.997 0.611
Tl 0.072 0.331 0.709
Pd 0.847 0.923 0.172
Pd 0.334 0.666 0.668
Pd 0.500 0.498 0.502
Pd 0.510 0.753 0.493
Pd 0.193 0.586 0.846
Pd 0.679 0.338 0.332
Pd 0.857 0.178 0.162
Pd 0.893 0.432 0.160
Pd 0.463 0.245 0.504
Pd 0.022 0.011 0.996
Pd 0.178 0.838 0.832
Pd 0.162 0.091 0.818
Cl 0.694 0.935 0.058
Cl 0.181 0.055 0.174
Cl 0.662 0.741 0.606
Cl 0.176 0.622 0.490
Cl 0.780 0.180 0.277
Cl 0.577 0.496 0.387
Cl 0.838 0.885 0.496
Cl 0.382 0.769 0.379
Cl 0.517 0.792 0.168
Cl 0.975 0.908 0.285
Cl 0.015 0.591 0.733
Cl 0.516 0.719 0.843
Cl 0.011 0.420 0.276
Cl 0.540 0.304 0.151
Cl 0.128 0.849 0.949
Cl 0.923 0.172 0.045
Cl 0.229 0.562 0.170
Cl 0.813 0.445 0.046
Cl 0.876 0.452 0.850
Cl 0.348 0.582 0.959
Cl 0.346 0.256 0.388
Cl 0.816 0.372 0.513
Cl 0.341 0.085 0.931
Cl 0.840 0.957 0.821
Cl 0.433 0.504 0.619
Cl 0.228 0.827 0.715
Cl 0.478 0.224 0.814
Cl 0.006 0.095 0.705
Cl 0.126 0.114 0.494
Cl 0.541 0.231 0.618
Tl has 7 or 8 Cl at 3.08–3.68 Å; Pd has 4 Cl at 2.27–2.32 Å.
Volume 25.06 Å³/atom. Energy +5.8 meV/atom.
By those neighbours, the Tl polyhedra share corners and edges with one another and form sheets; the Pd polyhedra share corners with one another and form chains. All the bonds between cations and anions together form a three-dimensional network.

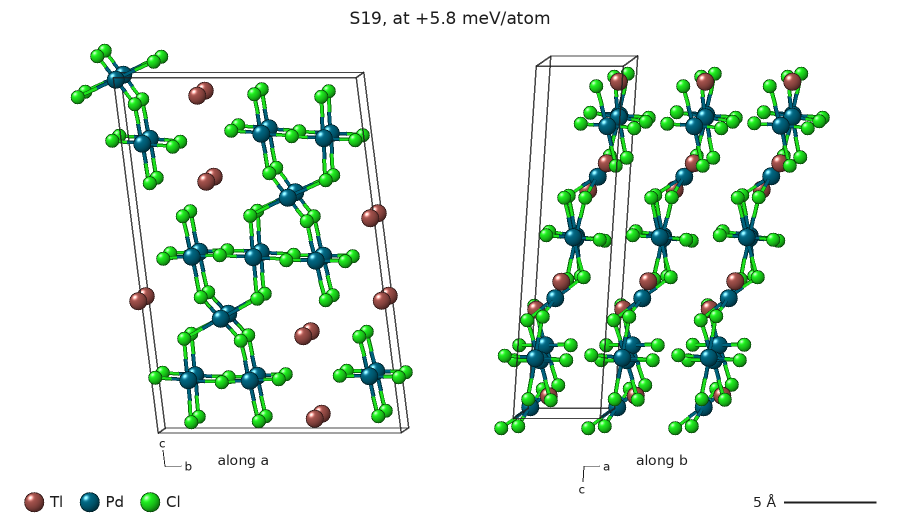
S19, at +5.8 meV/atom, seen along a (left) and along b (right), with its conventional cell outlined. The bonds of Tl are left out.

S20, with 48 atoms in the cell that was calculated:
P-1; a 4.721, b 13.237, c 19.491, α 97.5, β 94.4, γ 91.9
Tl 2i 0.794 0.662 0.281
Tl 2i 0.446 0.996 0.379
Tl 2i 0.155 0.335 0.952
Pd 2i 0.804 0.909 0.172
Pd 2i 0.338 0.670 0.665
Pd 1h 0.500 0.500 0.500
Pd 2i 0.495 0.753 0.489
Pd 2i 0.163 0.582 0.840
Pd 2i 0.828 0.163 0.169
Pd 1a 0.000 0.000 0.000
Cl 2i 0.669 0.921 0.058
Cl 2i 0.149 0.039 0.180
Cl 2i 0.661 0.745 0.603
Cl 2i 0.166 0.620 0.489
Cl 2i 0.761 0.169 0.285
Cl 2i 0.559 0.492 0.384
Cl 2i 0.818 0.885 0.489
Cl 2i 0.352 0.760 0.376
Cl 2i 0.469 0.779 0.165
Cl 2i 0.905 0.896 0.287
Cl 2i 0.011 0.594 0.726
Cl 2i 0.498 0.714 0.843
Cl 2i 0.100 0.841 0.947
Cl 2i 0.167 0.549 0.164
Cl 2i 0.709 0.431 0.047
Tl has 7 or 8 Cl at 3.09–3.73 Å (uncounted ones from 3.74); Pd has 4 Cl at 2.27–2.31 Å.
Volume 25.06 Å³/atom. Energy +5.8 meV/atom.
By those neighbours, the Tl polyhedra share corners and edges with one another and form sheets; the Pd polyhedra share corners with one another and form chains. All the bonds between cations and anions together form a three-dimensional network.

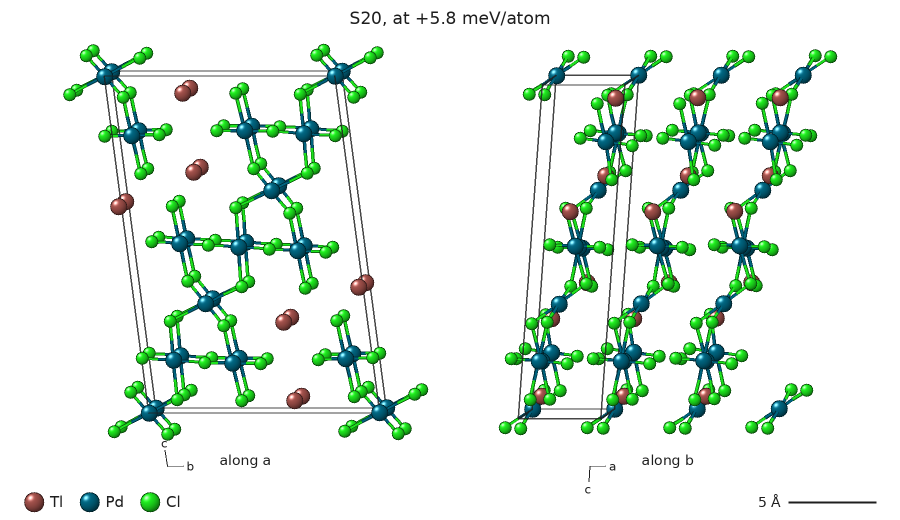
S20, at +5.8 meV/atom, seen along a (left) and along b (right), with its conventional cell outlined. The bonds of Tl are left out.

S21, with 16 atoms in the cell that was calculated:
P-1; a 4.721, b 7.660, c 11.767, α 82.9, β 81.2, γ 72.9
Tl 2i 0.615 0.764 0.383
Pd 2i 0.498 0.738 0.739
Pd 1d 0.500 0.000 0.000
Pd 1e 0.500 0.500 0.000
Cl 2i 0.233 0.957 0.863
Cl 2i 0.840 0.599 0.866
Cl 2i 0.549 0.262 0.890
Cl 2i 0.837 0.122 0.389
Cl 2i 0.262 0.477 0.387
Tl has 7 Cl at 3.11–3.49 Å; Pd has 4 Cl at 2.28–2.31 Å.
Volume 25.04 Å³/atom. Energy +5.8 meV/atom.

S22, with 16 atoms in the cell that was calculated:
P-1; a 6.527, b 6.550, c 9.895, α 101.9, β 106.9, γ 102.6
Tl 2i 0.605 0.276 0.366
Pd 1b 0.000 0.000 0.500
Pd 2i 0.126 0.741 0.158
Pd 1e 0.500 0.500 0.000
Cl 2i 0.316 0.764 0.995
Cl 2i 0.059 0.308 0.682
Cl 2i 0.448 0.762 0.336
Cl 2i 0.896 0.774 0.633
Cl 2i 0.800 0.741 0.981
Tl has 10 Cl at 3.12–3.72 Å; Pd has 4 Cl at 2.27–2.33 Å.
Volume 23.66 Å³/atom. Energy +5.9 meV/atom.

S23, with 16 atoms in the cell that was calculated:
P-1; a 6.620, b 7.376, c 8.136, α 73.9, β 86.2, γ 84.6
Tl 2i 0.164 0.708 0.602
Pd 2i 0.668 0.165 0.833
Pd 2i 0.328 0.335 0.165
Cl 2i 0.295 0.372 0.435
Cl 2i 0.173 0.632 0.056
Cl 2i 0.651 0.705 0.107
Cl 2i 0.486 0.039 0.277
Cl 2i 0.978 0.049 0.751
Tl has 8 Cl at 3.09–3.58 Å; Pd has 4 Cl at 2.28–2.31 Å.
Volume 23.73 Å³/atom. Energy +6.2 meV/atom.

S24, with 16 atoms in the cell that was calculated:
P-1; a 6.390, b 6.400, c 10.591, α 107.0, β 99.1, γ 103.2
Tl 2i 0.412 0.748 0.652
Pd 2i 0.164 0.637 0.188
Pd 1b 0.000 0.000 0.500
Pd 1a 0.000 0.000 0.000
Cl 2i 0.908 0.510 0.647
Cl 2i 0.744 0.197 0.972
Cl 2i 0.712 0.666 0.918
Cl 2i 0.045 0.944 0.283
Cl 2i 0.637 0.786 0.411
Tl has 8 Cl at 3.16–3.68 Å; Pd has 4 Cl at 2.27–2.34 Å.
Volume 24.46 Å³/atom. Energy +6.5 meV/atom.

S25, with 32 atoms in the cell that was calculated:
P21/c; a 10.101, b 10.246, c 7.418, α 90.0, β 98.5, γ 90.0
Tl 4e 0.950 0.386 0.294
Pd 4e 0.632 0.253 0.743
Pd 4e 0.292 0.248 0.906
Cl 4e 0.807 0.130 0.160
Cl 4e 0.110 0.140 0.476
Cl 4e 0.634 0.117 0.496
Cl 4e 0.293 0.383 0.658
Cl 4e 0.464 0.376 0.328
Tl has 8 Cl at 3.06–3.60 Å; Pd has 4 Cl at 2.29–2.31 Å.
Volume 23.72 Å³/atom. Energy +7.4 meV/atom.

S26, with 32 atoms in the cell that was calculated:
P1; a 6.444, b 9.701, c 13.123, α 79.2, β 77.1, γ 81.7
Tl 0.255 0.827 0.624
Tl 0.811 0.113 0.404
Tl 0.206 0.374 0.085
Tl 0.763 0.660 0.865
Pd 0.553 0.902 0.266
Pd 0.454 0.078 0.748
Pd 0.886 0.090 0.874
Pd 0.107 0.927 0.134
Pd 0.565 0.408 0.742
Pd 0.464 0.585 0.223
Pd 0.910 0.560 0.355
Pd 0.134 0.397 0.615
Cl 0.088 0.878 0.863
Cl 0.200 0.672 0.353
Cl 0.584 0.978 0.896
Cl 0.338 0.183 0.594
Cl 0.895 0.133 0.159
Cl 0.698 0.764 0.401
Cl 0.701 0.933 0.651
Cl 0.309 0.005 0.393
Cl 0.836 0.282 0.636
Cl 0.395 0.041 0.137
Cl 0.121 0.354 0.330
Cl 0.184 0.204 0.854
Cl 0.621 0.446 0.353
Cl 0.318 0.723 0.088
Cl 0.932 0.609 0.626
Cl 0.681 0.304 0.895
Cl 0.707 0.482 0.097
Cl 0.318 0.554 0.839
Cl 0.816 0.814 0.136
Cl 0.435 0.509 0.594
Tl has 8 or 9 Cl at 3.12–3.68 Å (uncounted ones from 3.75); Pd has 4 Cl at 2.28–2.33 Å.
Volume 24.40 Å³/atom. Energy +7.5 meV/atom.

S27, with 32 atoms in the cell that was calculated:
P21/c; a 10.303, b 10.772, c 7.196, α 90.0, β 99.1, γ 90.0
Tl 4e 0.176 0.607 0.256
Pd 4e 0.503 0.756 0.577
Pd 4e 0.144 0.251 0.836
Cl 4e 0.142 0.383 0.584
Cl 4e 0.504 0.616 0.333
Cl 4e 0.027 0.642 0.828
Cl 4e 0.677 0.160 0.845
Cl 4e 0.317 0.363 0.003
Tl has 9 Cl at 3.08–3.64 Å; Pd has 4 Cl at 2.27–2.33 Å.
Volume 24.64 Å³/atom. Energy +7.5 meV/atom.

S28, with 48 atoms in the cell that was calculated:
P1; a 4.250, b 16.552, c 16.819, α 90.9, β 94.3, γ 92.1
Tl 0.006 0.573 0.769
Tl 0.040 0.095 0.568
Tl 0.976 0.904 0.431
Tl 0.009 0.426 0.230
Tl 0.957 0.237 0.096
Tl 0.058 0.763 0.903
Pd 0.005 0.169 0.832
Pd 0.490 0.684 0.513
Pd 0.600 0.990 0.830
Pd 0.531 0.841 0.668
Pd 0.507 0.500 0.500
Pd 0.416 0.010 0.169
Pd 0.525 0.315 0.486
Pd 0.484 0.159 0.331
Pd 0.011 0.831 0.167
Pd 0.416 0.347 0.836
Pd 0.599 0.652 0.164
Pd 0.507 0.500 0.000
Cl 0.459 0.773 0.411
Cl 0.523 0.941 0.575
Cl 0.528 0.738 0.759
Cl 0.955 0.062 0.915
Cl 0.662 0.096 0.741
Cl 0.178 0.591 0.437
Cl 0.231 0.919 0.746
Cl 0.508 0.585 0.609
Cl 0.570 0.894 0.924
Cl 0.842 0.767 0.589
Cl 0.060 0.938 0.084
Cl 0.487 0.261 0.240
Cl 0.494 0.059 0.423
Cl 0.837 0.408 0.562
Cl 0.507 0.414 0.390
Cl 0.354 0.904 0.257
Cl 0.174 0.232 0.410
Cl 0.785 0.081 0.253
Cl 0.556 0.227 0.588
Cl 0.445 0.106 0.075
Cl 0.059 0.277 0.749
Cl 0.550 0.602 0.910
Cl 0.465 0.397 0.089
Cl 0.956 0.723 0.250
Cl 0.672 0.758 0.076
Cl 0.343 0.242 0.924
Cl 0.230 0.584 0.077
Cl 0.785 0.416 0.922
Cl 0.548 0.558 0.258
Cl 0.467 0.442 0.741
Tl has 7 or 8 Cl at 3.01–3.59 Å; Pd has 4 Cl at 2.26–2.34 Å.
Volume 24.56 Å³/atom. Energy +7.5 meV/atom.

S29, with 16 atoms in the cell that was calculated:
P-1; a 4.176, b 7.920, c 12.678, α 107.5, β 91.7, γ 91.4
Tl 2i 0.021 0.627 0.659
Pd 1e 0.500 0.500 0.000
Pd 2i 0.508 0.142 0.805
Pd 1f 0.500 0.000 0.500
Cl 2i 0.807 0.253 0.968
Cl 2i 0.509 0.704 0.485
Cl 2i 0.525 0.563 0.190
Cl 2i 0.826 0.954 0.351
Cl 2i 0.444 0.137 0.186
Tl has 9 Cl at 3.05–3.60 Å; Pd has 4 Cl at 2.26–2.32 Å.
Volume 24.96 Å³/atom. Energy +7.6 meV/atom.

S30, with 32 atoms in the cell that was calculated:
P-1; a 6.440, b 10.580, c 12.760, α 104.2, β 102.1, γ 105.4
Tl 2i 0.780 0.636 0.201
Tl 2i 0.707 0.655 0.717
Pd 1c 0.000 0.500 0.000
Pd 2i 0.446 0.846 0.050
Pd 1a 0.000 0.000 0.000
Pd 1g 0.000 0.500 0.500
Pd 2i 0.369 0.803 0.422
Pd 1b 0.000 0.000 0.500
Cl 2i 0.336 0.101 0.643
Cl 2i 0.921 0.290 0.031
Cl 2i 0.552 0.667 0.966
Cl 2i 0.744 0.408 0.824
Cl 2i 0.806 0.046 0.629
Cl 2i 0.328 0.026 0.132
Cl 2i 0.931 0.282 0.516
Cl 2i 0.523 0.643 0.461
Cl 2i 0.823 0.401 0.309
Cl 2i 0.818 0.987 0.136
Tl has 8 Cl at 3.15–3.55 Å; Pd has 4 Cl at 2.27–2.33 Å.
Volume 24.27 Å³/atom. Energy +7.7 meV/atom.

S31, with 32 atoms in the cell that was calculated:
P21; a 9.216, b 9.328, c 9.266, α 90.0, β 93.7, γ 90.0
Tl 2a 0.112 0.519 0.583
Tl 2a 0.373 0.020 0.433
Pd 2a 0.043 0.799 0.826
Pd 2a 0.448 0.308 0.171
Pd 2a 0.058 0.666 0.140
Pd 2a 0.420 0.187 0.857
Cl 2a 0.380 0.755 0.648
Cl 2a 0.135 0.278 0.355
Cl 2a 0.278 0.343 0.978
Cl 2a 0.218 0.800 0.017
Cl 2a 0.423 0.538 0.257
Cl 2a 0.106 0.024 0.745
Cl 2a 0.462 0.081 0.081
Cl 2a 0.983 0.579 0.913
Cl 2a 0.129 0.774 0.354
Cl 2a 0.376 0.307 0.644
Tl has 8 Cl at 3.10–3.53 Å; Pd has 4 Cl at 2.28–2.32 Å.
Volume 24.84 Å³/atom. Energy +7.7 meV/atom.

S32, with 16 atoms in the cell that was calculated:
P1; a 6.510, b 6.510, c 9.465, α 78.0, β 86.2, γ 75.5
Tl 0.481 0.206 0.394
Tl 0.141 0.818 0.651
Pd 0.819 0.511 0.521
Pd 0.113 0.742 0.165
Pd 0.012 0.250 0.886
Pd 0.564 0.988 0.021
Cl 0.881 0.747 0.986
Cl 0.776 0.253 0.718
Cl 0.837 0.781 0.326
Cl 0.341 0.718 0.344
Cl 0.649 0.780 0.644
Cl 0.267 0.282 0.712
Cl 0.382 0.737 0.992
Cl 0.745 0.233 0.060
Cl 0.252 0.232 0.061
Cl 0.978 0.246 0.397
Tl has 9 or 10 Cl at 3.17–3.84 Å (uncounted ones from 3.83); Pd has 4 Cl at 2.28–2.33 Å.
Volume 23.75 Å³/atom. Energy +7.7 meV/atom.

S33, with 32 atoms in the cell that was calculated:
P-1; a 4.213, b 12.500, c 15.775, α 107.9, β 91.0, γ 93.8
Tl 2i 0.086 0.659 0.772
Tl 2i 0.028 0.336 0.733
Pd 1f 0.500 0.000 0.500
Pd 2i 0.585 0.817 0.084
Pd 2i 0.475 0.197 0.418
Pd 1h 0.500 0.500 0.500
Pd 1a 0.000 0.000 0.000
Pd 1e 0.500 0.500 0.000
Cl 2i 0.924 0.976 0.137
Cl 2i 0.548 0.486 0.642
Cl 2i 0.569 0.507 0.858
Cl 2i 0.165 0.031 0.394
Cl 2i 0.530 0.192 0.564
Cl 2i 0.682 0.834 0.943
Cl 2i 0.822 0.354 0.447
Cl 2i 0.228 0.661 0.030
Cl 2i 0.487 0.180 0.774
Cl 2i 0.598 0.812 0.726
Tl has 8 Cl at 3.03–3.54 Å; Pd has 4 Cl at 2.26–2.33 Å.
Volume 24.63 Å³/atom. Energy +7.8 meV/atom.

S34, with 32 atoms in the cell that was calculated:
P-1; a 6.407, b 9.752, c 13.063, α 80.3, β 77.4, γ 82.1
Tl 2i 0.230 0.601 0.365
Tl 2i 0.790 0.880 0.152
Pd 2i 0.549 0.661 0.016
Pd 2i 0.447 0.837 0.495
Pd 2i 0.881 0.838 0.624
Pd 2i 0.109 0.675 0.884
Cl 2i 0.087 0.630 0.609
Cl 2i 0.184 0.440 0.109
Cl 2i 0.582 0.725 0.639
Cl 2i 0.327 0.952 0.346
Cl 2i 0.899 0.881 0.906
Cl 2i 0.680 0.530 0.157
Cl 2i 0.692 0.701 0.389
Cl 2i 0.305 0.778 0.135
Cl 2i 0.822 0.047 0.391
Cl 2i 0.403 0.789 0.880
Tl has 8 Cl at 3.14–3.59 Å; Pd has 4 Cl at 2.28–2.33 Å.
Volume 24.41 Å³/atom. Energy +7.8 meV/atom.

S35, with 16 atoms in the cell that was calculated:
P-1; a 6.400, b 7.481, c 8.751, α 73.5, β 76.5, γ 84.6
Tl 2i 0.219 0.745 0.466
Pd 2i 0.114 0.211 0.049
Pd 2i 0.552 0.349 0.172
Cl 2i 0.906 0.024 0.274
Cl 2i 0.322 0.383 0.805
Cl 2i 0.691 0.665 0.588
Cl 2i 0.410 0.089 0.153
Cl 2i 0.819 0.338 0.944
Tl has 8 Cl at 3.15–3.56 Å; Pd has 4 Cl at 2.28–2.33 Å.
Volume 24.41 Å³/atom. Energy +7.8 meV/atom.

S36, with 16 atoms in the cell that was calculated:
P21; a 4.609, b 9.354, c 9.264, α 90.0, β 93.7, γ 90.0
Tl 2a 0.237 0.520 0.074
Pd 2a 0.096 0.804 0.327
Pd 2a 0.138 0.676 0.642
Cl 2a 0.744 0.766 0.146
Cl 2a 0.559 0.321 0.481
Cl 2a 0.817 0.531 0.756
Cl 2a 0.981 0.080 0.584
Cl 2a 0.254 0.791 0.855
Tl has 8 Cl at 3.13–3.43 Å; Pd has 4 Cl at 2.28–2.32 Å.
Volume 24.91 Å³/atom. Energy +7.8 meV/atom.

S37, with 32 atoms in the cell that was calculated:
P21/c; a 8.119, b 11.409, c 8.775, α 90.0, β 99.6, γ 90.0
Tl 4e 0.538 0.646 0.637
Pd 4e 0.109 0.405 0.627
Pd 4e 0.074 0.889 0.404
Cl 4e 0.335 0.819 0.396
Cl 4e 0.169 0.941 0.975
Cl 4e 0.386 0.385 0.717
Cl 4e 0.044 0.251 0.273
Cl 4e 0.815 0.966 0.427
Tl has 9 Cl at 3.04–3.58 Å; Pd has 4 Cl at 2.27–2.32 Å.
Volume 25.05 Å³/atom. Energy +8.0 meV/atom.

S38, with 64 atoms in the cell that was calculated:
P1; a 6.479, b 9.585, c 25.531, α 99.3, β 92.8, γ 98.1
Tl 0.993 0.902 0.711
Tl 0.498 0.752 0.793
Tl 0.318 0.047 0.960
Tl 0.174 0.607 0.545
Tl 0.509 0.499 0.191
Tl 0.985 0.157 0.314
Tl 0.621 0.325 0.435
Tl 0.874 0.331 0.070
Pd 0.863 0.571 0.867
Pd 0.629 0.083 0.637
Pd 0.106 0.057 0.572
Pd 0.386 0.597 0.932
Pd 0.511 0.404 0.617
Pd 0.981 0.250 0.888
Pd 0.461 0.223 0.823
Pd 0.031 0.431 0.682
Pd 0.258 0.915 0.380
Pd 0.237 0.742 0.125
Pd 0.740 0.759 0.063
Pd 0.755 0.897 0.441
Pd 0.125 0.076 0.134
Pd 0.370 0.580 0.371
Pd 0.875 0.598 0.310
Pd 0.619 0.058 0.195
Cl 0.913 0.852 0.587
Cl 0.173 0.336 0.823
Cl 0.394 0.941 0.574
Cl 0.850 0.225 0.703
Cl 0.580 0.802 0.918
Cl 0.641 0.429 0.801
Cl 0.466 0.983 0.703
Cl 0.026 0.670 0.801
Cl 0.319 0.317 0.682
Cl 0.098 0.713 0.931
Cl 0.265 0.014 0.836
Cl 0.815 0.169 0.571
Cl 0.752 0.108 0.823
Cl 0.201 0.391 0.956
Cl 0.227 0.639 0.669
Cl 0.291 0.263 0.549
Cl 0.809 0.149 0.952
Cl 0.683 0.505 0.553
Cl 0.677 0.485 0.934
Cl 0.739 0.545 0.682
Cl 0.547 0.545 0.070
Cl 0.590 0.714 0.322
Cl 0.027 0.647 0.050
Cl 0.429 0.841 0.204
Cl 0.948 0.111 0.435
Cl 0.065 0.815 0.301
Cl 0.044 0.589 0.170
Cl 0.451 0.068 0.335
Cl 0.905 0.942 0.183
Cl 0.467 0.010 0.455
Cl 0.679 0.386 0.316
Cl 0.453 0.875 0.074
Cl 0.164 0.484 0.294
Cl 0.561 0.680 0.450
Cl 0.816 0.271 0.188
Cl 0.934 0.976 0.054
Cl 0.168 0.430 0.417
Cl 0.326 0.226 0.088
Cl 0.042 0.781 0.431
Cl 0.331 0.172 0.210
Tl has 8 to 10 Cl at 3.08–3.76 Å (uncounted ones from 3.74); Pd has 4 Cl at 2.28–2.34 Å.
Volume 24.14 Å³/atom. Energy +8.0 meV/atom.

S39, with 32 atoms in the cell that was calculated:
P-1; a 6.463, b 10.818, c 12.638, α 113.6, β 93.2, γ 106.1
Tl 2i 0.143 0.366 0.534
Tl 2i 0.234 0.637 0.983
Pd 2i 0.655 0.507 0.752
Pd 2i 0.675 0.138 0.685
Pd 2i 0.586 0.865 0.815
Pd 2i 0.129 0.005 0.752
Cl 2i 0.092 0.942 0.110
Cl 2i 0.798 0.724 0.748
Cl 2i 0.993 0.326 0.762
Cl 2i 0.481 0.291 0.754
Cl 2i 0.697 0.617 0.953
Cl 2i 0.273 0.672 0.747
Cl 2i 0.609 0.977 0.108
Cl 2i 0.653 0.052 0.387
Cl 2i 0.137 0.021 0.392
Cl 2i 0.636 0.396 0.552
Tl has 8 or 9 Cl at 3.10–3.65 Å; Pd has 4 Cl at 2.27–2.33 Å.
Volume 23.86 Å³/atom. Energy +8.0 meV/atom.

S40, with 16 atoms in the cell that was calculated:
P-1; a 5.346, b 7.446, c 10.021, α 81.8, β 78.7, γ 76.2
Tl 2i 0.233 0.276 0.018
Pd 2i 0.499 0.669 0.329
Pd 2i 0.499 0.832 0.670
Cl 2i 0.733 0.070 0.127
Cl 2i 0.733 0.386 0.825
Cl 2i 0.764 0.376 0.316
Cl 2i 0.763 0.038 0.660
Cl 2i 0.246 0.276 0.528
Tl has 7 Cl at 3.07–3.55 Å; Pd has 4 Cl at 2.29–2.31 Å.
Volume 23.62 Å³/atom. Energy +8.3 meV/atom.

S41, with 16 atoms in the cell that was calculated:
P21; a 6.446, b 6.529, c 9.484, α 90.0, β 97.5, γ 90.0
Tl 2a 0.705 0.639 0.440
Pd 2a 0.945 0.950 0.166
Pd 2a 0.423 0.176 0.119
Cl 2a 0.714 0.130 0.006
Cl 2a 0.128 0.247 0.224
Cl 2a 0.846 0.278 0.658
Cl 2a 0.383 0.681 0.662
Cl 2a 0.775 0.648 0.104
Tl has 8 Cl at 3.16–3.69 Å; Pd has 4 Cl at 2.28–2.32 Å.
Volume 24.73 Å³/atom. Energy +8.5 meV/atom.

S42, with 16 atoms in the cell that was calculated:
P-1; a 6.462, b 7.216, c 9.100, α 76.6, β 80.0, γ 88.1
Tl 2i 0.814 0.288 0.408
Pd 2i 0.669 0.421 0.831
Pd 2i 0.338 0.076 0.173
Cl 2i 0.833 0.646 0.915
Cl 2i 0.664 0.218 0.069
Cl 2i 0.296 0.382 0.408
Cl 2i 0.025 0.931 0.293
Cl 2i 0.510 0.795 0.252
Tl has 8 Cl at 3.14–3.53 Å; Pd has 4 Cl at 2.28–2.32 Å.
Volume 25.41 Å³/atom. Energy +8.6 meV/atom.

S43, with 32 atoms in the cell that was calculated:
P-1; a 7.655, b 9.022, c 11.748, α 88.1, β 89.4, γ 76.1
Tl 2i 0.982 0.155 0.639
Tl 2i 0.446 0.254 0.872
Pd 2i 0.712 0.706 0.751
Pd 2i 0.787 0.294 0.252
Pd 2i 0.454 0.282 0.519
Pd 2i 0.041 0.215 0.988
Cl 2i 0.091 0.588 0.893
Cl 2i 0.322 0.840 0.605
Cl 2i 0.681 0.536 0.616
Cl 2i 0.830 0.312 0.854
Cl 2i 0.054 0.235 0.352
Cl 2i 0.524 0.352 0.148
Cl 2i 0.180 0.029 0.868
Cl 2i 0.234 0.380 0.646
Cl 2i 0.585 0.102 0.652
Cl 2i 0.732 0.886 0.882
Tl has 7 or 9 Cl at 3.02–3.62 Å (uncounted ones from 3.65); Pd has 4 Cl at 2.27–2.33 Å.
Volume 24.60 Å³/atom. Energy +8.8 meV/atom.

S44, with 32 atoms in the cell that was calculated:
Cc; a 20.783, b 6.450, c 12.640, α 90.0, β 115.8, γ 90.0
Tl 4a 0.983 0.360 0.524
Tl 4a 0.619 0.782 0.979
Pd 4a 0.548 0.357 0.751
Pd 4a 0.869 0.887 0.186
Pd 4a 0.731 0.862 0.314
Pd 4a 0.798 0.373 0.245
Cl 4a 0.791 0.392 0.605
Cl 4a 0.656 0.584 0.246
Cl 4a 0.966 0.326 0.758
Cl 4a 0.940 0.827 0.755
Cl 4a 0.605 0.305 0.951
Cl 4a 0.635 0.080 0.243
Cl 4a 0.771 0.892 0.609
Cl 4a 0.809 0.863 0.889
Cl 4a 0.827 0.366 0.883
Cl 4a 0.993 0.884 0.550
Tl has 8 Cl at 3.08–3.56 Å; Pd has 4 Cl at 2.27–2.33 Å.
Volume 23.82 Å³/atom. Energy +8.8 meV/atom.

